# Powder patterns and thermal motion: CaAlSClO, polymorph S2

DFT here is VASP in r²SCAN+rVV10.

The nominal charges in CaAlSClO are Ca +2, Al +3, S -2, Cl -1 and O -2.

The phonons here are calculated in the learned interatomic potential that was used for the structure search.

A powder pattern is how a laboratory would recognise the phase. The lines' places follow from the cell by Bragg's law, λ = 2d sin θ, and their strengths from the structure factor F = Σ f·exp(−2π² g·U·g)·exp(2πi g·r), summed over the atoms. Here g is the reciprocal vector of length 1/d, r an atom's place, U its tensor of mean square displacements, and f its scattering strength. For X-rays f starts at the atomic number and falls with sin θ/λ, and for neutrons it's a fixed length, which doesn't grow with the atomic number. Both come from standard tables for neutral, natural atoms. The wavelength is set to λ = 1.5406 Å (copper Kα₁) throughout.

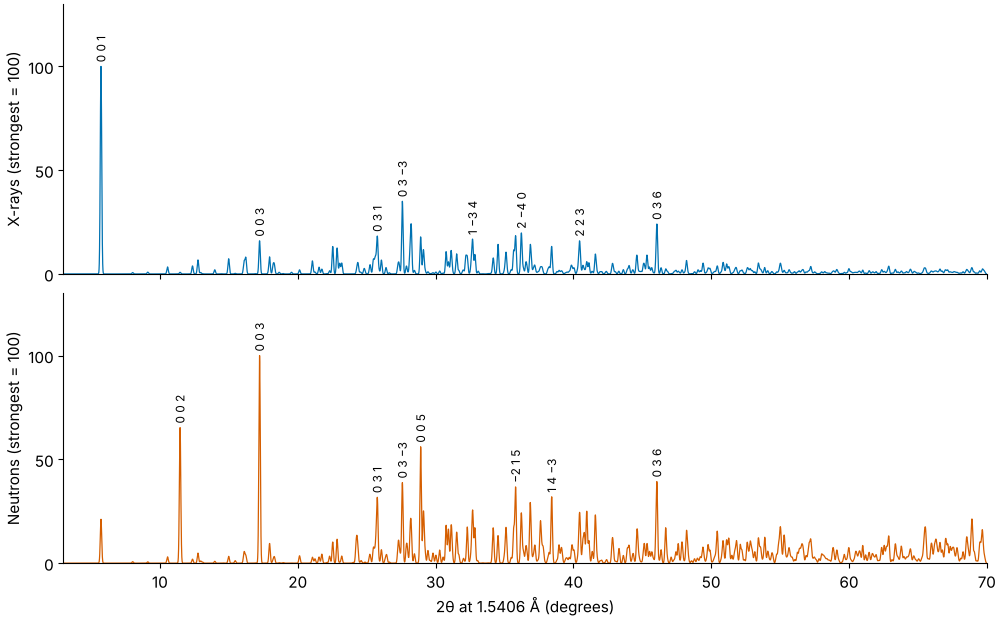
The calculated powder pattern of S2, for X-rays (top) and neutrons (bottom). Lines are given a full width of 0.12°, and some strong peaks are labelled, in the conventional cell of S2, by the reflection that adds the most at their top.

## Polymorph S2

DFT's static cell, in P1, has a = 7.382, b = 11.366 and c = 15.669 Å, with α = 96.8°, β = 97.9° and γ = 102.2°. The thermal strain comes from the learned potential's phonons in twelve strained cells. To first order it is the elastic compliance times Σ E·γ/V, where E is a mode's energy with its zero-point part, γ its Grüneisen tensor and V the volume. At 300 K that gives 0.49%, 0.33% and 0.49% along a, b and c. The cell then has a = 7.418, b = 11.403 and c = 15.746 Å, with α = 96.9°, β = 97.5° and γ = 102.3°, which is 1.4% larger in volume. The fractional coordinates are left as DFT's.

### Thermal motion

An atom of mass m has U = Σ E·e·e*/(m·ω²), averaged over the mesh's wave vectors and summed over the branches, where E is a mode's energy with its zero-point part and e the atom's part of its eigenvector. These come from the learned potential's harmonic phonons, on a mesh of 10×6×4. A finite mesh misses a little of the longest waves' motion. At 300 K the distinct sites have the following, in Å², with B = 8π²U for the mean.

| Element and Wyckoff letter | x | y | z | Least U | Middle | Greatest | Mean U | B |
| --- | --- | --- | --- | --- | --- | --- | --- | --- |
| O a | 0.7314 | 0.3444 | 0.9543 | 0.0053 | 0.0062 | 0.0116 | 0.0077 | 0.61 |
| O a | 0.7541 | 0.8572 | 0.0154 | 0.0053 | 0.0057 | 0.0120 | 0.0077 | 0.61 |
| O a | 0.0905 | 0.7742 | 0.0327 | 0.0053 | 0.0063 | 0.0113 | 0.0076 | 0.60 |
| O a | 0.0687 | 0.2641 | 0.9748 | 0.0053 | 0.0060 | 0.0112 | 0.0075 | 0.59 |
| O a | 0.4083 | 0.6807 | 0.9770 | 0.0053 | 0.0057 | 0.0124 | 0.0078 | 0.62 |
| O a | 0.4197 | 0.1899 | 0.0070 | 0.0053 | 0.0059 | 0.0126 | 0.0080 | 0.63 |
| O a | 0.7395 | 0.1015 | 0.9997 | 0.0051 | 0.0059 | 0.0133 | 0.0081 | 0.64 |
| O a | 0.7324 | 0.5987 | 0.9748 | 0.0053 | 0.0059 | 0.0108 | 0.0073 | 0.58 |
| O a | 0.0713 | 0.0162 | 0.9813 | 0.0054 | 0.0060 | 0.0125 | 0.0080 | 0.63 |
| O a | 0.0829 | 0.5244 | 0.0135 | 0.0052 | 0.0059 | 0.0104 | 0.0072 | 0.57 |
| O a | 0.4140 | 0.4363 | 0.0133 | 0.0051 | 0.0058 | 0.0112 | 0.0074 | 0.58 |
| O a | 0.3941 | 0.9245 | 0.9790 | 0.0052 | 0.0059 | 0.0123 | 0.0078 | 0.62 |
| Al a | 0.0047 | 0.9075 | 0.0550 | 0.0051 | 0.0058 | 0.0089 | 0.0066 | 0.52 |
| Al a | 0.9250 | 0.1111 | 0.9374 | 0.0052 | 0.0057 | 0.0089 | 0.0066 | 0.52 |
| Al a | 0.9509 | 0.6312 | 0.0527 | 0.0051 | 0.0058 | 0.0091 | 0.0067 | 0.53 |
| Al a | 0.9710 | 0.3869 | 0.9366 | 0.0052 | 0.0057 | 0.0088 | 0.0065 | 0.52 |
| Al a | 0.6713 | 0.2411 | 0.0305 | 0.0050 | 0.0058 | 0.0103 | 0.0070 | 0.55 |
| Al a | 0.5831 | 0.4474 | 0.9380 | 0.0051 | 0.0057 | 0.0084 | 0.0064 | 0.50 |
| Al a | 0.6249 | 0.9692 | 0.0407 | 0.0050 | 0.0056 | 0.0091 | 0.0066 | 0.52 |
| Al a | 0.6328 | 0.7207 | 0.9392 | 0.0051 | 0.0058 | 0.0090 | 0.0066 | 0.52 |
| Al a | 0.3359 | 0.5717 | 0.0467 | 0.0050 | 0.0057 | 0.0084 | 0.0063 | 0.50 |
| Al a | 0.2453 | 0.7732 | 0.9526 | 0.0049 | 0.0059 | 0.0097 | 0.0068 | 0.54 |
| Al a | 0.2928 | 0.2972 | 0.0476 | 0.0052 | 0.0057 | 0.0086 | 0.0065 | 0.51 |
| Al a | 0.2971 | 0.0453 | 0.9464 | 0.0050 | 0.0058 | 0.0091 | 0.0066 | 0.52 |
| S a | 0.8231 | 0.0873 | 0.7982 | 0.0080 | 0.0111 | 0.0118 | 0.0103 | 0.81 |
| S a | 0.0577 | 0.9836 | 0.1920 | 0.0074 | 0.0099 | 0.0159 | 0.0110 | 0.87 |
| S a | 0.9775 | 0.4053 | 0.8003 | 0.0084 | 0.0107 | 0.0124 | 0.0105 | 0.83 |
| S a | 0.9031 | 0.6609 | 0.1873 | 0.0079 | 0.0104 | 0.0137 | 0.0107 | 0.84 |
| S a | 0.4515 | 0.4214 | 0.8034 | 0.0081 | 0.0115 | 0.0153 | 0.0116 | 0.92 |
| S a | 0.8112 | 0.3555 | 0.1486 | 0.0082 | 0.0132 | 0.0190 | 0.0135 | 1.06 |
| S a | 0.5754 | 0.7660 | 0.8075 | 0.0079 | 0.0104 | 0.0181 | 0.0122 | 0.96 |
| S a | 0.6030 | 0.0233 | 0.1744 | 0.0078 | 0.0121 | 0.0152 | 0.0117 | 0.92 |
| S a | 0.0456 | 0.7101 | 0.8363 | 0.0087 | 0.0114 | 0.0180 | 0.0127 | 1.00 |
| S a | 0.4207 | 0.6527 | 0.1821 | 0.0080 | 0.0114 | 0.0173 | 0.0122 | 0.97 |
| S a | 0.2735 | 0.0481 | 0.8091 | 0.0090 | 0.0100 | 0.0157 | 0.0116 | 0.91 |
| S a | 0.2951 | 0.3045 | 0.1871 | 0.0081 | 0.0107 | 0.0152 | 0.0114 | 0.90 |
| Cl a | 0.6967 | 0.8520 | 0.5966 | 0.0108 | 0.0158 | 0.0515 | 0.0261 | 2.06 |
| Cl a | 0.0042 | 0.8585 | 0.3967 | 0.0142 | 0.0184 | 0.0225 | 0.0184 | 1.45 |
| Cl a | 0.1759 | 0.2116 | 0.3910 | 0.0105 | 0.0167 | 0.0491 | 0.0254 | 2.01 |
| Cl a | 0.0159 | 0.5515 | 0.3936 | 0.0127 | 0.0164 | 0.0394 | 0.0228 | 1.80 |
| Cl a | 0.8680 | 0.2052 | 0.5901 | 0.0145 | 0.0188 | 0.0216 | 0.0183 | 1.44 |
| Cl a | 0.8614 | 0.5144 | 0.5959 | 0.0125 | 0.0165 | 0.0336 | 0.0209 | 1.65 |
| Cl a | 0.3431 | 0.4563 | 0.5959 | 0.0122 | 0.0182 | 0.0506 | 0.0270 | 2.13 |
| Cl a | 0.5034 | 0.9252 | 0.3644 | 0.0152 | 0.0175 | 0.0198 | 0.0175 | 1.38 |
| Cl a | 0.3767 | 0.1406 | 0.6220 | 0.0148 | 0.0180 | 0.0202 | 0.0177 | 1.40 |
| Cl a | 0.5298 | 0.6085 | 0.3928 | 0.0127 | 0.0176 | 0.0484 | 0.0262 | 2.07 |
| Cl a | 0.1680 | 0.7852 | 0.6292 | 0.0105 | 0.0198 | 0.0284 | 0.0196 | 1.55 |
| Cl a | 0.7102 | 0.2821 | 0.3584 | 0.0105 | 0.0196 | 0.0326 | 0.0209 | 1.65 |
| Ca a | 0.2260 | 0.7191 | 0.3111 | 0.0102 | 0.0146 | 0.0241 | 0.0163 | 1.29 |
| Ca a | 0.1389 | 0.2250 | 0.7332 | 0.0102 | 0.0131 | 0.0163 | 0.0132 | 1.04 |
| Ca a | 0.8575 | 0.7037 | 0.4991 | 0.0098 | 0.0154 | 0.0190 | 0.0147 | 1.16 |
| Ca a | 0.0177 | 0.3609 | 0.4889 | 0.0097 | 0.0155 | 0.0194 | 0.0149 | 1.17 |
| Ca a | 0.9436 | 0.2000 | 0.2373 | 0.0107 | 0.0124 | 0.0151 | 0.0127 | 1.00 |
| Ca a | 0.2421 | 0.5866 | 0.7371 | 0.0109 | 0.0138 | 0.0164 | 0.0137 | 1.08 |
| Ca a | 0.3938 | 0.1126 | 0.2842 | 0.0087 | 0.0106 | 0.0203 | 0.0132 | 1.04 |
| Ca a | 0.6506 | 0.3474 | 0.6783 | 0.0104 | 0.0152 | 0.0232 | 0.0162 | 1.28 |
| Ca a | 0.6286 | 0.4840 | 0.2501 | 0.0104 | 0.0134 | 0.0198 | 0.0146 | 1.15 |
| Ca a | 0.9323 | 0.8704 | 0.7493 | 0.0097 | 0.0126 | 0.0168 | 0.0130 | 1.03 |
| Ca a | 0.7394 | 0.8445 | 0.2513 | 0.0105 | 0.0126 | 0.0163 | 0.0131 | 1.04 |
| Ca a | 0.4860 | 0.9552 | 0.7046 | 0.0088 | 0.0112 | 0.0219 | 0.0139 | 1.10 |

| T (K) | Mean U of O | Mean U of Al | Mean U of S | Mean U of Cl | Mean U of Ca |
| --- | --- | --- | --- | --- | --- |
| 0 | 0.0029 | 0.0021 | 0.0030 | 0.0042 | 0.0031 |
| 100 | 0.0039 | 0.0031 | 0.0048 | 0.0082 | 0.0055 |
| 200 | 0.0056 | 0.0047 | 0.0081 | 0.0148 | 0.0097 |
| 300 | 0.0077 | 0.0066 | 0.0116 | 0.0217 | 0.0141 |
| 400 | 0.0098 | 0.0086 | 0.0152 | 0.0287 | 0.0187 |
| 600 | 0.0142 | 0.0125 | 0.0226 | 0.0429 | 0.0278 |
| 900 | 0.0210 | 0.0186 | 0.0337 | 0.0642 | 0.0415 |

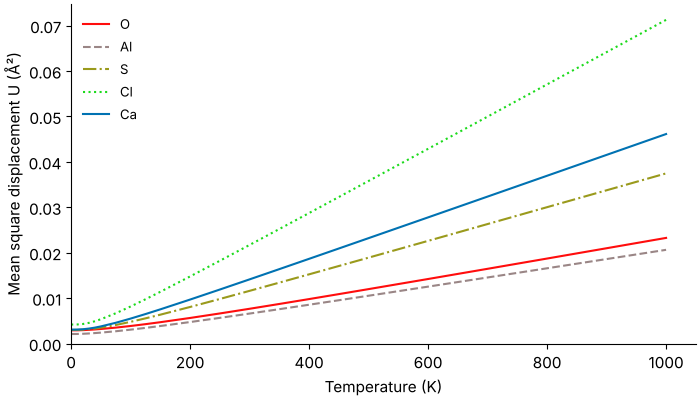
The harmonic mean square displacement along one direction in S2, averaged over directions and over each element's atoms. What remains at 0 K is zero-point motion.

### The strongest X-ray line, worked through

For 0 0 1, d = 15.4253 Å, so 2θ = 5.72° and sin θ/λ = 0.0324 per Å. Each element's sum is over its atoms in the calculated cell of 60, and holds their phases and thermal factors.

| Element | f (electrons) | Sum, real part | Imaginary part |
| --- | --- | --- | --- |
| O | 7.91 | 11.863 | −0.480 |
| Al | 12.75 | 11.339 | −0.457 |
| S | 15.78 | 4.758 | −0.189 |
| Cl | 16.79 | −9.135 | 0.350 |
| Ca | 19.59 | −3.418 | 0.126 |

Adding f times each sum gives |F| = 93.3 electrons. The line's strength is |F|² times the number of equivalent reflections, 2, times the Lorentz and polarisation factor (1 + cos²2θ)/(sin²θ·cos θ) = 799.0. Neutrons have the same form without the factor 1 + cos²2θ.

### Lines

From 2θ = 3.1° to 70°, 463 distinct reflections reach 1% of the strongest for X-rays or for neutrons. These are the 150 strongest. Reflections that overlap are listed apart.

| h k l | d (Å) | 2θ (°) | Equivalents | X-ray F (electrons) | X-ray strength (strongest = 100) | Neutron F (fm) | Neutron strength (strongest = 100) |
| --- | --- | --- | --- | --- | --- | --- | --- |
| 0 0 1 | 15.4253 | 5.72 | 2 | 93.3 | 100.0 | 18.0 | 21.1 |
| 0 0 2 | 7.7126 | 11.46 | 2 | 16.7 | 0.8 | 63.0 | 65.3 |
| 1 0 −1 | 6.9306 | 12.76 | 2 | 54.3 | 6.7 | 19.1 | 4.8 |
| 0 1 2 | 5.9061 | 14.99 | 2 | 66.7 | 7.3 | 18.5 | 3.3 |
| 0 2 −1 | 5.4557 | 16.23 | 2 | 72.0 | 7.3 | 19.9 | 3.3 |
| 0 0 3 | 5.1418 | 17.23 | 2 | 113.6 | 16.0 | 116.7 | 100.0 |
| 1 1 −2 | 4.9357 | 17.96 | 2 | 82.4 | 7.7 | 37.4 | 9.5 |
| −1 1 3 | 4.2135 | 21.07 | 2 | 80.4 | 5.3 | 23.4 | 2.7 |
| 1 2 0 | 3.9414 | 22.54 | 2 | 136.3 | 13.2 | 48.4 | 10.2 |
| 1 0 3 | 3.8876 | 22.86 | 2 | 134.6 | 12.5 | 52.2 | 11.5 |
| 0 0 4 | 3.8563 | 23.04 | 2 | 86.6 | 5.1 | 9.8 | 0.4 |
| 1 2 −2 | 3.8319 | 23.19 | 2 | 87.9 | 5.2 | 28.7 | 3.4 |
| 0 3 0 | 3.6698 | 24.23 | 2 | 16.6 | 0.2 | 43.0 | 7.0 |
| −2 1 1 | 3.6573 | 24.32 | 2 | 26.1 | 0.4 | 39.3 | 5.8 |
| 1 1 −4 | 3.4919 | 25.49 | 2 | 107.6 | 6.4 | 43.9 | 6.6 |
| 2 0 −2 | 3.4653 | 25.69 | 2 | 72.3 | 2.8 | 44.9 | 6.8 |
| 0 3 1 | 3.4531 | 25.78 | 2 | 178.6 | 17.1 | 93.4 | 29.3 |
| 1 1 3 | 3.4151 | 26.07 | 2 | 112.1 | 6.6 | 44.1 | 6.4 |
| 2 −2 1 | 3.2615 | 27.32 | 2 | 53.8 | 1.4 | 47.5 | 6.8 |
| 0 3 −3 | 3.2301 | 27.59 | 2 | 274.4 | 35.0 | 114.6 | 38.8 |
| −1 3 2 | 3.1970 | 27.88 | 2 | 88.1 | 3.5 | 50.8 | 7.5 |
| 2 −1 2 | 3.1694 | 28.13 | 2 | 122.6 | 6.7 | 20.5 | 1.2 |
| 2 1 −2 | 3.1664 | 28.16 | 2 | 45.9 | 0.9 | 49.6 | 7.0 |
| −2 2 2 | 3.1647 | 28.18 | 2 | 50.6 | 1.1 | 44.5 | 5.6 |
| −2 1 3 | 3.1581 | 28.24 | 2 | 224.1 | 22.2 | 70.3 | 14.0 |
| 0 3 2 | 3.1329 | 28.47 | 2 | 62.4 | 1.7 | 40.3 | 4.5 |
| 0 0 5 | 3.0851 | 28.92 | 2 | 203.5 | 17.4 | 142.8 | 55.1 |
| 1 −3 3 | 3.0649 | 29.11 | 2 | 150.5 | 9.4 | 80.8 | 17.4 |
| 2 0 2 | 3.0610 | 29.15 | 2 | 82.5 | 2.8 | 58.2 | 9.0 |
| 1 3 −1 | 3.0515 | 29.24 | 2 | 60.4 | 1.5 | 41.8 | 4.6 |
| 2 −2 2 | 3.0307 | 29.45 | 2 | 51.0 | 1.1 | 48.3 | 6.1 |
| 1 3 0 | 2.9943 | 29.81 | 2 | 34.2 | 0.5 | 43.3 | 4.8 |
| 1 1 −5 | 2.9475 | 30.30 | 2 | 60.8 | 1.4 | 49.8 | 6.1 |
| −2 2 3 | 2.9037 | 30.77 | 2 | 170.8 | 10.7 | 87.0 | 18.2 |
| 0 3 −4 | 2.8885 | 30.93 | 2 | 98.4 | 3.5 | 67.5 | 10.8 |
| 1 1 4 | 2.8880 | 30.94 | 2 | 68.2 | 1.7 | 44.3 | 4.7 |
| −1 1 5 | 2.8711 | 31.13 | 2 | 110.3 | 4.4 | 49.3 | 5.7 |
| −1 3 3 | 2.8709 | 31.13 | 2 | 122.5 | 5.4 | 55.1 | 7.1 |
| 2 −3 1 | 2.8673 | 31.17 | 2 | 59.2 | 1.3 | 49.7 | 5.8 |
| 1 3 −3 | 2.8360 | 31.52 | 2 | 145.2 | 7.4 | 59.4 | 8.1 |
| 2 −1 3 | 2.8327 | 31.56 | 2 | 85.9 | 2.6 | 53.4 | 6.5 |
| 2 2 −1 | 2.7781 | 32.20 | 2 | 154.0 | 7.9 | 20.7 | 0.9 |
| 2 1 2 | 2.7691 | 32.30 | 2 | 152.5 | 7.7 | 88.9 | 17.3 |
| 1 −3 4 | 2.7380 | 32.68 | 2 | 169.3 | 9.3 | 73.5 | 11.6 |
| 2 0 3 | 2.7358 | 32.71 | 2 | 144.0 | 6.7 | 78.2 | 13.1 |
| 2 −3 2 | 2.7247 | 32.84 | 2 | 71.1 | 1.6 | 49.3 | 5.2 |
| 2 2 0 | 2.7233 | 32.86 | 2 | 152.9 | 7.5 | 74.3 | 11.7 |
| 1 3 −4 | 2.6224 | 34.16 | 2 | 108.4 | 3.5 | 70.9 | 9.9 |
| −2 2 4 | 2.6192 | 34.21 | 2 | 128.3 | 4.8 | 66.4 | 8.7 |
| 2 2 1 | 2.5949 | 34.54 | 2 | 214.3 | 13.2 | 77.6 | 11.7 |
| −2 3 3 | 2.5528 | 35.12 | 2 | 148.6 | 6.1 | 72.1 | 9.8 |
| 2 −1 4 | 2.5149 | 35.67 | 2 | 197.8 | 10.5 | 92.1 | 15.5 |
| 2 1 3 | 2.5071 | 35.79 | 2 | 148.3 | 5.8 | 86.9 | 13.7 |
| −2 1 5 | 2.5048 | 35.82 | 2 | 223.6 | 13.2 | 116.5 | 24.6 |
| 2 −4 0 | 2.4776 | 36.23 | 2 | 254.6 | 16.7 | 104.3 | 19.3 |
| 2 2 −4 | 2.4678 | 36.38 | 2 | 93.2 | 2.2 | 50.6 | 4.5 |
| 2 −4 1 | 2.4562 | 36.55 | 2 | 137.7 | 4.8 | 61.9 | 6.7 |
| −2 4 1 | 2.4364 | 36.86 | 2 | 191.7 | 9.1 | 115.0 | 22.7 |
| 1 −3 5 | 2.4344 | 36.89 | 2 | 124.6 | 3.9 | 53.4 | 4.9 |
| 3 0 −1 | 2.4159 | 37.19 | 2 | 106.4 | 2.8 | 53.3 | 4.8 |
| 1 4 −2 | 2.4132 | 37.23 | 2 | 77.5 | 1.5 | 51.3 | 4.4 |
| 3 0 −2 | 2.3894 | 37.61 | 2 | 73.8 | 1.3 | 60.6 | 6.1 |
| 1 4 0 | 2.3891 | 37.62 | 2 | 69.8 | 1.2 | 80.2 | 10.6 |
| 3 0 0 | 2.3841 | 37.70 | 2 | 91.5 | 2.0 | 52.7 | 4.6 |
| 2 −4 2 | 2.3768 | 37.82 | 2 | 24.5 | 0.1 | 59.4 | 5.8 |
| 2 3 −1 | 2.3515 | 38.24 | 2 | 107.6 | 2.7 | 53.7 | 4.6 |
| −2 4 2 | 2.3413 | 38.42 | 2 | 185.5 | 7.8 | 73.2 | 8.5 |
| 1 4 −3 | 2.3403 | 38.43 | 2 | 143.1 | 4.6 | 107.5 | 18.4 |
| 3 0 −3 | 2.3102 | 38.95 | 2 | 82.0 | 1.5 | 73.5 | 8.4 |
| 3 0 1 | 2.3006 | 39.12 | 2 | 64.1 | 0.9 | 59.8 | 5.5 |
| 2 1 4 | 2.2578 | 39.90 | 2 | 82.7 | 1.4 | 63.1 | 5.9 |
| 2 2 3 | 2.2301 | 40.41 | 2 | 193.7 | 7.6 | 83.8 | 10.2 |
| −2 1 6 | 2.2274 | 40.46 | 2 | 174.6 | 6.2 | 89.1 | 11.5 |
| 2 1 −6 | 2.2164 | 40.67 | 2 | 88.4 | 1.6 | 60.1 | 5.2 |
| 2 −2 5 | 2.2146 | 40.71 | 2 | 110.7 | 2.4 | 62.0 | 5.5 |
| −2 4 3 | 2.2098 | 40.80 | 2 | 71.9 | 1.0 | 94.2 | 12.7 |
| 0 3 5 | 2.2013 | 40.97 | 2 | 107.9 | 2.3 | 109.2 | 16.9 |
| 1 1 −7 | 2.2006 | 40.98 | 2 | 120.1 | 2.8 | 72.6 | 7.5 |
| 3 1 −3 | 2.1929 | 41.13 | 2 | 156.3 | 4.8 | 72.8 | 7.5 |
| 3 0 2 | 2.1805 | 41.38 | 2 | 55.6 | 0.6 | 58.2 | 4.7 |
| 1 −3 6 | 2.1693 | 41.60 | 2 | 208.8 | 8.3 | 106.9 | 15.8 |
| 2 −4 4 | 2.1094 | 42.84 | 2 | 63.6 | 0.7 | 68.3 | 6.1 |
| 1 4 −5 | 2.0872 | 43.31 | 2 | 38.4 | 0.3 | 72.1 | 6.7 |
| −2 4 4 | 2.0604 | 43.91 | 2 | 108.1 | 2.0 | 62.9 | 5.0 |
| 3 −4 1 | 2.0295 | 44.61 | 2 | 186.4 | 5.7 | 92.4 | 10.4 |
| 1 4 3 | 2.0267 | 44.68 | 2 | 57.1 | 0.5 | 64.9 | 5.1 |
| 2 4 −1 | 2.0056 | 45.17 | 2 | 116.0 | 2.1 | 64.8 | 5.0 |
| 2 −1 6 | 1.9989 | 45.33 | 2 | 205.1 | 6.6 | 58.5 | 4.1 |
| 2 1 −7 | 1.9979 | 45.36 | 2 | 121.8 | 2.3 | 61.2 | 4.5 |
| 2 −2 6 | 1.9905 | 45.53 | 2 | 74.3 | 0.9 | 61.3 | 4.4 |
| 3 1 −5 | 1.9842 | 45.69 | 2 | 129.0 | 2.6 | 60.4 | 4.3 |
| 1 5 −3 | 1.9713 | 46.00 | 2 | 170.3 | 4.4 | 81.6 | 7.7 |
| 0 3 6 | 1.9687 | 46.07 | 2 | 371.6 | 20.9 | 163.4 | 30.9 |
| 2 −4 5 | 1.9566 | 46.37 | 2 | 111.9 | 1.9 | 65.4 | 4.9 |
| 1 −3 7 | 1.9439 | 46.69 | 2 | 55.3 | 0.4 | 77.7 | 6.8 |
| 1 1 −8 | 1.9433 | 46.71 | 2 | 84.5 | 1.0 | 67.3 | 5.1 |
| 1 1 7 | 1.9146 | 47.45 | 2 | 99.0 | 1.4 | 62.3 | 4.3 |
| 3 0 −6 | 1.9088 | 47.60 | 2 | 58.9 | 0.5 | 67.5 | 5.0 |
| 1 −6 1 | 1.8986 | 47.87 | 2 | 92.0 | 1.2 | 87.2 | 8.2 |
| 1 −6 0 | 1.8861 | 48.21 | 2 | 184.2 | 4.6 | 98.4 | 10.4 |
| 1 −6 2 | 1.8827 | 48.30 | 2 | 48.4 | 0.3 | 63.4 | 4.3 |
| −4 1 2 | 1.8432 | 49.41 | 2 | 151.9 | 3.0 | 77.3 | 6.1 |
| 4 −2 0 | 1.8304 | 49.78 | 2 | 138.2 | 2.4 | 85.4 | 7.4 |
| 4 0 −2 | 1.8074 | 50.45 | 2 | 136.0 | 2.3 | 92.3 | 8.4 |
| 4 −2 1 | 1.7937 | 50.86 | 2 | 186.8 | 4.2 | 89.8 | 7.9 |
| −1 6 2 | 1.7855 | 51.12 | 2 | 167.2 | 3.3 | 92.6 | 8.3 |
| 4 0 −3 | 1.7806 | 51.27 | 2 | 142.2 | 2.4 | 89.4 | 7.7 |
| 4 −3 0 | 1.7787 | 51.33 | 2 | 108.9 | 1.4 | 66.9 | 4.3 |
| 3 3 1 | 1.7628 | 51.82 | 2 | 132.3 | 2.0 | 69.5 | 4.6 |
| −2 4 6 | 1.7614 | 51.87 | 2 | 63.7 | 0.5 | 80.0 | 6.1 |
| 3 0 5 | 1.7542 | 52.10 | 2 | 92.3 | 1.0 | 67.4 | 4.3 |
| 4 −3 1 | 1.7498 | 52.24 | 2 | 109.4 | 1.4 | 71.4 | 4.8 |
| 1 4 5 | 1.7382 | 52.61 | 2 | 97.8 | 1.1 | 84.1 | 6.5 |
| 1 0 −9 | 1.7314 | 52.83 | 2 | 127.5 | 1.8 | 75.7 | 5.3 |
| 3 3 −5 | 1.7215 | 53.16 | 2 | 95.7 | 1.0 | 76.0 | 5.3 |
| 0 0 9 | 1.7139 | 53.42 | 2 | 201.8 | 4.4 | 103.3 | 9.6 |
| 1 2 −9 | 1.7002 | 53.88 | 2 | 164.5 | 2.9 | 108.4 | 10.5 |
| 2 1 7 | 1.6716 | 54.88 | 2 | 55.1 | 0.3 | 70.5 | 4.3 |
| 4 −4 1 | 1.6692 | 54.97 | 2 | 109.7 | 1.2 | 72.1 | 4.5 |
| 3 −1 6 | 1.6674 | 55.03 | 2 | 132.4 | 1.8 | 74.2 | 4.7 |
| 4 1 1 | 1.6612 | 55.25 | 2 | 56.6 | 0.3 | 70.4 | 4.2 |
| 1 4 −8 | 1.6598 | 55.30 | 2 | 76.6 | 0.6 | 82.2 | 5.8 |
| 0 6 3 | 1.6500 | 55.66 | 2 | 132.0 | 1.7 | 73.9 | 4.6 |
| −2 4 7 | 1.6259 | 56.56 | 2 | 89.3 | 0.8 | 75.5 | 4.7 |
| 1 −6 6 | 1.6115 | 57.11 | 2 | 93.6 | 0.8 | 94.1 | 7.2 |
| 0 3 8 | 1.6085 | 57.23 | 2 | 154.2 | 2.2 | 92.9 | 7.0 |
| 1 1 −10 | 1.5682 | 58.84 | 2 | 71.0 | 0.4 | 74.5 | 4.3 |
| 3 4 −6 | 1.5177 | 61.00 | 2 | 147.7 | 1.7 | 101.9 | 7.6 |
| −2 1 10 | 1.4836 | 62.56 | 2 | 112.0 | 0.9 | 96.7 | 6.6 |
| 3 3 −8 | 1.4765 | 62.89 | 2 | 197.2 | 2.9 | 116.0 | 9.4 |
| 3 4 3 | 1.4669 | 63.35 | 2 | 145.9 | 1.6 | 96.0 | 6.4 |
| −4 5 5 | 1.4252 | 65.43 | 2 | 150.3 | 1.5 | 92.0 | 5.6 |
| 1 −8 1 | 1.4242 | 65.48 | 2 | 122.9 | 1.0 | 103.2 | 7.1 |
| 1 −8 2 | 1.4226 | 65.57 | 2 | 112.3 | 0.9 | 101.7 | 6.8 |
| −5 4 1 | 1.4153 | 65.95 | 2 | 124.9 | 1.1 | 100.9 | 6.7 |
| 1 −8 0 | 1.4138 | 66.03 | 2 | 106.3 | 0.8 | 95.8 | 6.0 |
| 5 −4 0 | 1.4107 | 66.19 | 2 | 108.4 | 0.8 | 97.4 | 6.2 |
| 1 −8 3 | 1.4091 | 66.28 | 2 | 107.6 | 0.8 | 96.1 | 6.0 |
| −5 4 2 | 1.4080 | 66.33 | 2 | 107.5 | 0.8 | 98.4 | 6.3 |
| 3 −7 4 | 1.4030 | 66.60 | 2 | 134.0 | 1.2 | 90.8 | 5.3 |
| 1 7 2 | 1.3960 | 66.98 | 2 | 141.2 | 1.3 | 101.1 | 6.6 |
| 5 −4 1 | 1.3946 | 67.05 | 2 | 99.5 | 0.6 | 92.5 | 5.5 |
| −1 8 1 | 1.3921 | 67.19 | 2 | 94.7 | 0.6 | 92.0 | 5.4 |
| −5 4 3 | 1.3895 | 67.34 | 2 | 90.4 | 0.5 | 88.3 | 5.0 |
| 4 4 −1 | 1.3806 | 67.83 | 2 | 96.3 | 0.6 | 92.6 | 5.4 |
| 4 4 −4 | 1.3725 | 68.28 | 2 | 119.2 | 0.9 | 87.9 | 4.8 |
| −4 3 8 | 1.3678 | 68.55 | 2 | 130.6 | 1.1 | 99.3 | 6.1 |
| 4 4 0 | 1.3617 | 68.90 | 2 | 148.1 | 1.3 | 116.8 | 8.4 |
| 0 3 10 | 1.3501 | 69.58 | 2 | 30.6 | 0.1 | 85.6 | 4.5 |
| 4 4 −5 | 1.3488 | 69.66 | 2 | 126.5 | 1.0 | 111.3 | 7.5 |

## Limits

As a test, six supercells were drawn from the harmonic phonons' own distribution of displacements, with zero-point motion. This is the rms force that the harmonic constants miss in them, as a share of the whole, at the first of 100, 300 and 600 K where it passes 40%. The test's supercell is smaller than the phonons', and has harmonic constants of its own. A large share need not shift an element's mean frequency much.

| T (K) | All atoms of S2 | O | Al | S | Cl | Ca |
| --- | --- | --- | --- | --- | --- | --- |
| 600 | 30% | 24% | 27% | 29% | 44% | 41% |

Texture, absorption, anomalous scattering and diffuse scattering are left out. For Cl in S2 44% of the rms force isn't harmonic at 600 K, so that element's motion is rough from there. No separate long-range electric term is added to the phonons, so the splitting of longitudinal from transverse optical modes is missing at Γ and rough near it.
